# Thermoelectric transport: In4TeCl16, polymorph S8

The bands are VASP's, in r²SCAN, with a Hubbard U where the polymorph has one.

The nominal charges in In4TeCl16 are In +3, Te +4 and Cl -1.

## Thermoelectric transport in In4TeCl16 (S8)

The values are those of state S8, which stands for the polymorph. The bands, and any rates of scattering, are those of the calculation of the carriers.

### From the bands alone

The Seebeck coefficient S is the mean entropy that a carrier takes with it, over its charge. It depends on how the time between collisions changes with energy, and not on its size, so with few carriers, all of one kind, the bands nearly settle it. Rigid bands are filled to each doping. Two simple models show how much it hangs on the scattering: one time for all carriers, and a rate in proportion to the density of states, as sound waves give. σ/τ is the conductivity for each second of that one time. A mean S is tr(σS)/tr σ, in which each direction counts by its conductivity, so off-diagonal terms can put it outside the three entries shown. The second model's rate can turn the sign of S, which is that model's doing and no prediction. Where heat excites about as many carriers as the doping gives, electrons and holes cancel in S, which then hangs on the gap and on the ratio of their times.

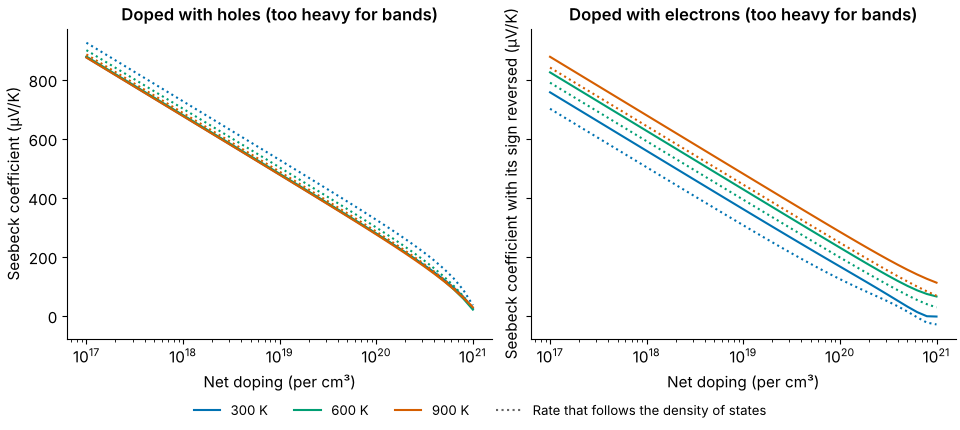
The Seebeck coefficient of In4TeCl16 (S8) from its bands alone, for grains side by side. Solid lines give every carrier the same time between collisions, and dotted ones a rate of scattering in proportion to the density of states. Where the carriers are too heavy for bands, the values are only formal.

With holes, which are too heavy for band transport, so that these are formal values, BoltzTraP2's sums give the following, with S in μV/K:

| T (K) | Net doping per cm³ | Fermi level into the band (eV) | S xx | S yy | S zz | Mean S | Mean S in the second model | σ/τ (S/(m s)) |
| --- | --- | --- | --- | --- | --- | --- | --- | --- |
| 300 | 10¹⁷ | −0.218 | +768 | +765 | +880 | +876 | +925 | 2.13×10¹⁴ |
| 300 | 3×10¹⁷ | −0.189 | +673 | +670 | +786 | +781 | +830 | 6.39×10¹⁴ |
| 300 | 10¹⁸ | −0.158 | +569 | +567 | +682 | +677 | +727 | 2.13×10¹⁵ |
| 300 | 3×10¹⁸ | −0.130 | +474 | +472 | +587 | +582 | +632 | 6.39×10¹⁵ |
| 300 | 10¹⁹ | −0.098 | +370 | +367 | +483 | +478 | +528 | 2.13×10¹⁶ |
| 300 | 3×10¹⁹ | −0.069 | +273 | +271 | +388 | +383 | +432 | 6.41×10¹⁶ |
| 300 | 10²⁰ | −0.035 | +162 | +160 | +281 | +277 | +325 | 2.15×10¹⁷ |
| 300 | 3×10²⁰ | +0.002 | +43 | +44 | +178 | +176 | +219 | 6.62×10¹⁷ |
| 300 | 10²¹ | +0.092 | −180 | −177 | +23 | +23 | +35 | 2.36×10¹⁸ |
| 600 | 10¹⁷ | −0.457 | +786 | +786 | +879 | +878 | +900 | 2.10×10¹⁴ |
| 600 | 3×10¹⁷ | −0.400 | +691 | +691 | +785 | +784 | +805 | 6.30×10¹⁴ |
| 600 | 10¹⁸ | −0.337 | +588 | +588 | +681 | +680 | +701 | 2.10×10¹⁵ |
| 600 | 3×10¹⁸ | −0.281 | +493 | +493 | +586 | +585 | +607 | 6.30×10¹⁵ |
| 600 | 10¹⁹ | −0.218 | +389 | +389 | +482 | +481 | +503 | 2.10×10¹⁶ |
| 600 | 3×10¹⁹ | −0.160 | +292 | +292 | +387 | +386 | +407 | 6.29×10¹⁶ |
| 600 | 10²⁰ | −0.094 | +183 | +184 | +280 | +279 | +299 | 2.09×10¹⁷ |
| 600 | 3×10²⁰ | −0.026 | +72 | +73 | +175 | +174 | +192 | 6.22×10¹⁷ |
| 600 | 10²¹ | +0.094 | −90 | −83 | +21 | +21 | +24 | 1.67×10¹⁸ |
| 900 | 10¹⁷ | −0.704 | +804 | +805 | +875 | +875 | +885 | 1.79×10¹⁴ |
| 900 | 3×10¹⁷ | −0.619 | +709 | +710 | +780 | +780 | +791 | 5.38×10¹⁴ |
| 900 | 10¹⁸ | −0.525 | +605 | +606 | +677 | +676 | +687 | 1.79×10¹⁵ |
| 900 | 3×10¹⁸ | −0.440 | +511 | +512 | +582 | +582 | +592 | 5.38×10¹⁵ |
| 900 | 10¹⁹ | −0.346 | +406 | +407 | +478 | +478 | +488 | 1.79×10¹⁶ |
| 900 | 3×10¹⁹ | −0.260 | +311 | +312 | +382 | +382 | +392 | 5.36×10¹⁶ |
| 900 | 10²⁰ | −0.162 | +203 | +204 | +276 | +275 | +285 | 1.76×10¹⁷ |
| 900 | 3×10²⁰ | −0.064 | +98 | +100 | +172 | +171 | +180 | 5.06×10¹⁷ |
| 900 | 10²¹ | +0.085 | −33 | −26 | +28 | +28 | +29 | 1.23×10¹⁸ |

With four different tenths of the k-points left out of the fit, the mean S at 300 K and 10¹⁹ holes per cm³ is +478.4, +478.6, +478.5 and +478.3.

With electrons, which are too heavy for band transport, so that these are formal values, BoltzTraP2's sums give the following, with S in μV/K:

| T (K) | Net doping per cm³ | Fermi level into the band (eV) | S xx | S yy | S zz | Mean S | Mean S in the second model | σ/τ (S/(m s)) |
| --- | --- | --- | --- | --- | --- | --- | --- | --- |
| 300 | 10¹⁷ | −0.178 | −690 | −709 | −777 | −757 | −701 | 5.95×10¹⁴ |
| 300 | 3×10¹⁷ | −0.150 | −596 | −615 | −682 | −662 | −607 | 1.78×10¹⁵ |
| 300 | 10¹⁸ | −0.118 | −492 | −511 | −578 | −559 | −503 | 5.94×10¹⁵ |
| 300 | 3×10¹⁸ | −0.090 | −397 | −416 | −484 | −464 | −409 | 1.77×10¹⁶ |
| 300 | 10¹⁹ | −0.058 | −293 | −313 | −380 | −361 | −307 | 5.83×10¹⁶ |
| 300 | 3×10¹⁹ | −0.028 | −197 | −218 | −286 | −268 | −216 | 1.68×10¹⁷ |
| 300 | 10²⁰ | +0.007 | −90 | −112 | −183 | −167 | −124 | 4.97×10¹⁷ |
| 300 | 3×10²⁰ | +0.050 | +13 | −14 | −86 | −75 | −52 | 1.11×10¹⁸ |
| 300 | 10²¹ | +0.129 | −168 | −122 | +15 | +3 | +30 | 1.33×10¹⁸ |
| 600 | 10¹⁷ | −0.416 | −802 | −817 | −828 | −825 | −790 | 3.03×10¹⁴ |
| 600 | 3×10¹⁷ | −0.359 | −707 | −723 | −733 | −730 | −695 | 9.08×10¹⁴ |
| 600 | 10¹⁸ | −0.297 | −603 | −619 | −630 | −626 | −591 | 3.02×10¹⁵ |
| 600 | 3×10¹⁸ | −0.240 | −509 | −524 | −535 | −532 | −497 | 9.05×10¹⁵ |
| 600 | 10¹⁹ | −0.177 | −406 | −421 | −431 | −428 | −393 | 3.00×10¹⁶ |
| 600 | 3×10¹⁹ | −0.119 | −313 | −328 | −336 | −334 | −299 | 8.82×10¹⁶ |
| 600 | 10²⁰ | −0.053 | −218 | −232 | −232 | −231 | −198 | 2.75×10¹⁷ |
| 600 | 3×10²⁰ | +0.014 | −155 | −164 | −136 | −140 | −108 | 6.86×10¹⁷ |
| 600 | 10²¹ | +0.112 | −172 | −167 | −42 | −65 | −28 | 1.34×10¹⁸ |
| 900 | 10¹⁷ | −0.674 | −912 | −928 | −867 | −877 | −841 | 1.94×10¹⁴ |
| 900 | 3×10¹⁷ | −0.589 | −817 | −833 | −772 | −783 | −746 | 5.81×10¹⁴ |
| 900 | 10¹⁸ | −0.495 | −714 | −729 | −669 | −679 | −643 | 1.94×10¹⁵ |
| 900 | 3×10¹⁸ | −0.410 | −619 | −635 | −574 | −584 | −548 | 5.81×10¹⁵ |
| 900 | 10¹⁹ | −0.316 | −516 | −532 | −470 | −481 | −444 | 1.93×10¹⁶ |
| 900 | 3×10¹⁹ | −0.230 | −424 | −439 | −376 | −387 | −350 | 5.71×10¹⁶ |
| 900 | 10²⁰ | −0.134 | −327 | −342 | −272 | −284 | −247 | 1.83×10¹⁷ |
| 900 | 3×10²⁰ | −0.040 | −253 | −265 | −178 | −194 | −156 | 4.89×10¹⁷ |
| 900 | 10²¹ | +0.082 | −195 | −206 | −82 | −112 | −68 | 1.18×10¹⁸ |

With four different tenths of the k-points left out of the fit, the mean S at 300 K and 10¹⁹ electrons per cm³ is −360.9, −362.7, −361.1 and −360.9.

### Limits

The error bar on a Seebeck coefficient from the bands alone is its largest change when a tenth of the k-points is left out of the fit. That covers the sampling alone, and not the functional or the model. Spin–orbit coupling is left out of S8, though heavy elements make up much of a band edge in the run that relaxed the cell, so that side's mass is uncertain. No power factor is given for holes. The holes' conductivity mass is over 3 electron masses, so they would go only about an atomic spacing between collisions, and band transport doesn't describe them. No power factor is given for electrons. The electrons' conductivity mass is over 3 electron masses, so they would go only about an atomic spacing between collisions, and band transport doesn't describe them. The holes are so heavy that they may hop, and the Seebeck coefficient of a band then doesn't apply. The electrons are so heavy that they may hop, and the Seebeck coefficient of a band then doesn't apply. The bands are taken as rigid, and as they are at 0 K. Whether the crystal can be doped so far, or survives these temperatures, isn't decided here.
